# Carrier masses and polarons: Pd2SCl6, polymorph S2

The bands are VASP's, in r²SCAN, with a Hubbard U where the polymorph has one.

The nominal charges in Pd2SCl6 are Pd +4, S -2 and Cl -1.

## Carrier masses and polarons of Pd2SCl6 (S2)

The values are those of state S2, which stands for the polymorph.

### The bands

The cell, in Å, is the one relaxed in r²SCAN+rVV10, with 18 atoms. Tensors below are in its Cartesian frame, directions in square brackets are the nearest short multiples of its vectors, within 8°, and k-points are fractions of its reciprocal vectors.

```
    7.3939    -0.0141     0.0141
   -0.8246     7.7910     0.0140
   -1.2153    -3.9512     7.7130
```

The density was found in r²SCAN without spin–orbit coupling, in VASP, with plane waves to 500 eV on a 4×4×4 mesh. rVV10, which serves the forces, is left out.

VASP printed these iterations, with the energy, its change and the residuals:

```
       N       E                     dE             d eps       ncg     rms          rms(c)
DAV:   1    -0.183811879110E+03   -0.18381E+03   -0.34568E+00  8728   0.988E+00    0.300E+00
DAV:   2    -0.183809548935E+03    0.23302E-02   -0.18747E-01 12928   0.393E+00    0.208E+00
DAV:   3    -0.183811897053E+03   -0.23481E-02   -0.30489E-02 11992   0.216E+00    0.972E-01
DAV:   4    -0.183812936786E+03   -0.10397E-02   -0.85077E-03 12416   0.912E-01    0.163E-01
DAV:   5    -0.183812963362E+03   -0.26577E-04   -0.13135E-03 11120   0.258E-01    0.941E-02
DAV:   6    -0.183812962545E+03    0.81675E-06   -0.21392E-04  9080   0.124E-01    0.493E-02
DAV:   7    -0.183812967682E+03   -0.51365E-05   -0.35772E-05  4888   0.446E-02    0.161E-02
DAV:   8    -0.183812971293E+03   -0.36110E-05   -0.17502E-05  4608   0.483E-02    0.554E-03
DAV:   9    -0.183812972622E+03   -0.13293E-05   -0.93111E-06  4608   0.306E-02
   1 F= -.18381297E+03 E0= -.18381297E+03  d E =-.967608E-92
```

Transport needs the bands' slopes within a few kT of each edge, which a uniform mesh smooths over where a valley is narrow. So the levels were found on a 6×6×6 mesh. No band bends sharply enough near an edge to need a finer spacing there. The mesh has 112 distinct k-points. 13 valence and 6 conduction bands come within 1.2 eV of the edges, and BoltzTraP2 fitted each by a Fourier series that reaches 86 Å in real space. The density, the levels and the fit took 1048 s on 16 CPUs (AMD EPYC).

These are the levels in eV that VASP returned at those k-points, beginning with the nearest to either edge. V1 is the highest valence level and C1 the lowest conduction level.

| k | V3 | V2 | V1 | C1 | C2 | C3 |
| --- | --- | --- | --- | --- | --- | --- |
| (0.5, 0.5, 0) | 1.3514 | 1.5708 | 1.8631 | 3.2757 | 3.4586 | 3.8090 |
| (0.333, 0.333, 0) | 1.4132 | 1.5240 | 1.8626 | 3.2905 | 3.4737 | 3.7029 |
| (0.5, 0.333, 0) | 1.3711 | 1.5674 | 1.8610 | 3.2633 | 3.4491 | 3.7354 |
| (0.333, −0.167, 0.333) | 1.3689 | 1.4981 | 1.8143 | 3.2146 | 3.4459 | 3.5994 |
| (0.167, 0.5, 0.5) | 1.3810 | 1.5802 | 1.7299 | 3.2176 | 3.5156 | 3.6540 |
| (0.333, −0.333, 0.333) | 1.3253 | 1.5131 | 1.7938 | 3.2183 | 3.4479 | 3.6785 |
| (0.333, 0.5, 0) | 1.3652 | 1.5569 | 1.8544 | 3.2959 | 3.4902 | 3.7744 |
| (0, 0.5, 0.5) | 1.4207 | 1.6070 | 1.7132 | 3.2190 | 3.5590 | 3.6193 |
| (0, 0.5, 0) | 1.4368 | 1.4987 | 1.8521 | 3.3223 | 3.6183 | 3.7392 |
| (0.5, 0, 0.167) | 1.4741 | 1.5356 | 1.8223 | 3.2218 | 3.4204 | 3.5644 |
| (0.167, 0.333, 0) | 1.4602 | 1.4904 | 1.8505 | 3.3205 | 3.5346 | 3.6508 |
| (0.167, −0.333, 0.333) | 1.3836 | 1.5742 | 1.7530 | 3.2232 | 3.5091 | 3.6108 |
| (0.167, 0.5, 0) | 1.4105 | 1.5232 | 1.8491 | 3.3161 | 3.5724 | 3.7424 |
| (0.333, 0.5, −0.167) | 1.3568 | 1.5158 | 1.8481 | 3.3004 | 3.4946 | 3.7671 |
| (0.5, 0.167, −0.333) | 1.4286 | 1.5017 | 1.8172 | 3.2255 | 3.4104 | 3.6115 |
| (0.167, −0.333, 0.5) | 1.3593 | 1.5448 | 1.7726 | 3.2273 | 3.5271 | 3.6502 |
| (0.5, 0.167, 0) | 1.4259 | 1.5518 | 1.8454 | 3.2412 | 3.4264 | 3.6058 |
| (0.333, 0.333, −0.167) | 1.4203 | 1.4940 | 1.8450 | 3.2932 | 3.4434 | 3.6990 |
| (0.5, 0.333, −0.167) | 1.3652 | 1.5198 | 1.8448 | 3.2686 | 3.4210 | 3.7280 |
| (0.333, 0.5, 0.5) | 1.3407 | 1.5139 | 1.7684 | 3.2294 | 3.4355 | 3.7390 |
| (0.333, 0.167, 0) | 1.4784 | 1.5048 | 1.8431 | 3.2721 | 3.4177 | 3.6075 |
| (0.167, 0.5, −0.167) | 1.4043 | 1.5036 | 1.8422 | 3.3097 | 3.5794 | 3.7212 |
| (0.5, 0, 0) | 1.4737 | 1.5388 | 1.8255 | 3.2311 | 3.4135 | 3.5674 |
| (0.333, −0.333, 0.5) | 1.3160 | 1.4900 | 1.7925 | 3.2312 | 3.4611 | 3.7001 |
| (0.167, −0.167, 0.333) | 1.3586 | 1.5495 | 1.7937 | 3.2320 | 3.4553 | 3.5828 |
| (0.5, 0.167, −0.167) | 1.4458 | 1.5012 | 1.8366 | 3.2325 | 3.4103 | 3.6081 |
| (0.5, 0.5, 0.167) | 1.3470 | 1.5458 | 1.8403 | 3.2922 | 3.4421 | 3.8006 |
| (0.333, −0.167, 0.167) | 1.3709 | 1.5460 | 1.8174 | 3.2338 | 3.4341 | 3.5759 |
| (0.5, 0.333, 0.167) | 1.3755 | 1.5712 | 1.8389 | 3.2773 | 3.4558 | 3.7451 |
| (0.333, 0, 0.167) | 1.4474 | 1.5247 | 1.8217 | 3.2350 | 3.4108 | 3.5631 |
| (0, 0.333, 0.167) | 1.4350 | 1.5137 | 1.8373 | 3.3224 | 3.5923 | 3.6654 |
| (0.333, −0.333, −0.167) | 1.3618 | 1.5635 | 1.8369 | 3.2847 | 3.5084 | 3.6961 |
| (0.333, −0.333, 0) | 1.3548 | 1.5872 | 1.8355 | 3.2798 | 3.4797 | 3.6758 |
| (0.167, −0.333, −0.167) | 1.3941 | 1.5429 | 1.8353 | 3.3003 | 3.5781 | 3.6591 |
| (0.5, 0.333, −0.333) | 1.3634 | 1.4767 | 1.8155 | 3.2387 | 3.4009 | 3.7298 |
| (0.333, 0.167, 0.167) | 1.4638 | 1.5183 | 1.8342 | 3.2694 | 3.4474 | 3.5864 |
| (0.5, 0.167, 0.167) | 1.4236 | 1.5746 | 1.8328 | 3.2435 | 3.4452 | 3.6106 |
| (0.5, 0.5, 0.5) | 1.3232 | 1.4652 | 1.7889 | 3.2439 | 3.3946 | 3.7931 |
| (0, 0.333, 0) | 1.4390 | 1.5475 | 1.8286 | 3.3192 | 3.5620 | 3.6343 |
| (0.167, 0.333, 0.167) | 1.4497 | 1.5064 | 1.8282 | 3.3314 | 3.5341 | 3.6923 |
| (0.167, 0.167, 0.167) | 1.4552 | 1.5131 | 1.8279 | 3.3169 | 3.4555 | 3.5326 |
| (0, 0.333, −0.333) | 1.4272 | 1.6092 | 1.7395 | 3.2451 | 3.4959 | 3.6409 |
| (0.333, 0.333, 0.167) | 1.4107 | 1.5512 | 1.8275 | 3.3064 | 3.4635 | 3.7340 |
| (0, 0.333, 0.5) | 1.4206 | 1.5876 | 1.7456 | 3.2478 | 3.5169 | 3.6714 |
| (0.5, 0, 0.333) | 1.4382 | 1.5477 | 1.8083 | 3.2508 | 3.4308 | 3.5605 |
| (0, 0.5, 0.167) | 1.4311 | 1.5240 | 1.8220 | 3.3179 | 3.6137 | 3.6933 |
| (0.333, 0.167, −0.167) | 1.4658 | 1.5344 | 1.8218 | 3.2701 | 3.3890 | 3.6371 |
| (0.333, 0, −0.167) | 1.4420 | 1.5980 | 1.7983 | 3.2528 | 3.3998 | 3.5289 |
| (0.167, 0.333, −0.167) | 1.4447 | 1.5352 | 1.8189 | 3.3074 | 3.4922 | 3.6600 |
| (0.333, 0.167, −0.333) | 1.4307 | 1.5733 | 1.7936 | 3.2543 | 3.3967 | 3.6351 |
| (0, 0.167, 0.333) | 1.3946 | 1.5303 | 1.8186 | 3.3275 | 3.5004 | 3.5330 |
| (0.5, 0.333, 0.5) | 1.3608 | 1.4906 | 1.7922 | 3.2545 | 3.4049 | 3.7336 |
| (0, 0, 0.5) | 1.3885 | 1.5351 | 1.8175 | 3.3408 | 3.4071 | 3.4921 |
| (0.333, −0.167, 0) | 1.3861 | 1.5969 | 1.8159 | 3.2603 | 3.4383 | 3.5590 |
| (0.167, 0.333, −0.333) | 1.4245 | 1.5887 | 1.7645 | 3.2574 | 3.4598 | 3.6719 |
| (0.333, 0.333, −0.333) | 1.4058 | 1.5259 | 1.7998 | 3.2578 | 3.4126 | 3.7093 |
| (0.333, −0.167, −0.167) | 1.3973 | 1.6043 | 1.8142 | 3.2593 | 3.4698 | 3.5535 |
| (0.333, 0, 0) | 1.4427 | 1.5731 | 1.8096 | 3.2589 | 3.3897 | 3.5515 |
| (0.167, 0, 0.333) | 1.3896 | 1.5221 | 1.8140 | 3.2891 | 3.4270 | 3.4867 |
| (0.333, 0, 0.333) | 1.4529 | 1.4932 | 1.8120 | 3.2592 | 3.4327 | 3.5345 |
| (0.167, −0.167, −0.333) | 1.3819 | 1.5462 | 1.8137 | 3.2940 | 3.5146 | 3.5365 |
| (0.167, −0.333, 0) | 1.4062 | 1.5851 | 1.8134 | 3.3011 | 3.5462 | 3.6191 |
| (0.167, 0.333, 0.5) | 1.4163 | 1.5925 | 1.7306 | 3.2602 | 3.4728 | 3.6900 |
| (0, 0.167, 0.167) | 1.4190 | 1.5699 | 1.8127 | 3.3193 | 3.4442 | 3.5397 |
| (0.167, 0.167, 0) | 1.4515 | 1.5608 | 1.8124 | 3.3182 | 3.4078 | 3.5768 |
| (0.167, −0.333, −0.333) | 1.3662 | 1.5185 | 1.8122 | 3.2866 | 3.5720 | 3.6903 |
| (0.167, −0.167, 0.167) | 1.3866 | 1.5918 | 1.7758 | 3.2613 | 3.4282 | 3.5639 |
| (0.333, −0.333, 0.167) | 1.3402 | 1.5601 | 1.8110 | 3.2686 | 3.4553 | 3.6678 |
| (0.333, 0.5, 0.167) | 1.3607 | 1.5632 | 1.8109 | 3.3067 | 3.4627 | 3.7505 |
| (0.333, −0.333, −0.333) | 1.3471 | 1.5114 | 1.8107 | 3.2861 | 3.4992 | 3.7147 |
| (0.333, 0.333, 0.5) | 1.3938 | 1.5539 | 1.7593 | 3.2627 | 3.4193 | 3.7182 |
| (0.333, 0, −0.333) | 1.4225 | 1.5859 | 1.7945 | 3.2639 | 3.4351 | 3.5098 |
| (0.167, 0.5, −0.333) | 1.3890 | 1.5378 | 1.7877 | 3.2645 | 3.5437 | 3.6778 |
| (0.333, −0.167, 0.5) | 1.3817 | 1.5038 | 1.8043 | 3.2653 | 3.4726 | 3.5926 |
| (0.167, 0.5, 0.333) | 1.3927 | 1.5790 | 1.7327 | 3.2659 | 3.5303 | 3.6570 |
| (0, 0, 0.333) | 1.3974 | 1.5648 | 1.8069 | 3.3186 | 3.4016 | 3.4751 |
| (0.167, −0.167, 0.5) | 1.3560 | 1.5242 | 1.8064 | 3.2722 | 3.5023 | 3.5643 |
| (0.333, −0.167, −0.333) | 1.3928 | 1.5582 | 1.8063 | 3.2811 | 3.4947 | 3.5649 |
| (0.333, 0.5, −0.333) | 1.3379 | 1.4937 | 1.8060 | 3.2727 | 3.4591 | 3.7489 |
| (0.167, 0, 0.5) | 1.4028 | 1.5305 | 1.8056 | 3.3178 | 3.4424 | 3.4775 |
| (0, 0.5, 0.333) | 1.4211 | 1.5777 | 1.7545 | 3.2679 | 3.5826 | 3.6388 |
| (0.333, 0.5, 0.333) | 1.3505 | 1.5406 | 1.7658 | 3.2684 | 3.4442 | 3.7368 |
| (0, 0.167, −0.333) | 1.4147 | 1.5990 | 1.7706 | 3.2685 | 3.4275 | 3.5903 |
| (0.5, 0.167, 0.333) | 1.4096 | 1.5620 | 1.8033 | 3.2861 | 3.4442 | 3.6156 |
| (0.167, 0.167, 0.333) | 1.4485 | 1.5082 | 1.8028 | 3.3414 | 3.4864 | 3.5266 |
| (0.5, 0.5, 0.333) | 1.3341 | 1.4932 | 1.8025 | 3.2780 | 3.4096 | 3.7936 |
| (0.167, 0, 0.167) | 1.4079 | 1.5676 | 1.8000 | 3.2757 | 3.3918 | 3.5135 |
| (0.167, −0.167, −0.167) | 1.3965 | 1.6055 | 1.7992 | 3.2870 | 3.4618 | 3.5331 |
| (0.5, 0.333, 0.333) | 1.3683 | 1.5343 | 1.7985 | 3.2995 | 3.4318 | 3.7400 |
| (0.167, 0.5, 0.167) | 1.4036 | 1.5560 | 1.7975 | 3.3172 | 3.5541 | 3.6928 |
| (0.5, 0, 0.5) | 1.4095 | 1.5563 | 1.7973 | 3.2933 | 3.4334 | 3.5565 |
| (0.5, 0.167, 0.5) | 1.3973 | 1.5367 | 1.7966 | 3.2785 | 3.4247 | 3.6130 |
| (0, 0.167, 0.5) | 1.4015 | 1.5507 | 1.7961 | 3.3041 | 3.4876 | 3.5544 |
| (0, 0.333, 0.333) | 1.4241 | 1.5315 | 1.7960 | 3.3078 | 3.5729 | 3.7041 |
| (0.333, 0, 0.5) | 1.4206 | 1.5417 | 1.7952 | 3.2945 | 3.4545 | 3.5074 |
| (0.333, 0.167, 0.333) | 1.4442 | 1.5375 | 1.7938 | 3.3106 | 3.4465 | 3.5887 |
| (0.167, 0, −0.333) | 1.4121 | 1.5902 | 1.7907 | 3.3027 | 3.4067 | 3.4787 |
| (0.167, 0.167, −0.333) | 1.4284 | 1.6102 | 1.7668 | 3.2829 | 3.3967 | 3.6087 |
| (0.167, −0.333, 0.167) | 1.4017 | 1.5928 | 1.7698 | 3.2835 | 3.5178 | 3.6028 |
| (0.167, 0.167, −0.167) | 1.4449 | 1.6035 | 1.7802 | 3.3071 | 3.3810 | 3.6127 |
| (0, 0.333, −0.167) | 1.4355 | 1.5900 | 1.7799 | 3.3020 | 3.5145 | 3.6381 |
| (0.167, −0.167, 0) | 1.4036 | 1.6266 | 1.7721 | 3.2932 | 3.4234 | 3.5450 |
| (0, 0.167, −0.167) | 1.4279 | 1.6256 | 1.7520 | 3.2952 | 3.4020 | 3.5898 |
| (0.333, 0.167, 0.5) | 1.4186 | 1.5677 | 1.7747 | 3.2957 | 3.4275 | 3.6074 |
| (0.167, 0.167, 0.5) | 1.4290 | 1.5667 | 1.7720 | 3.3190 | 3.4480 | 3.5712 |
| (0, 0.167, 0) | 1.4309 | 1.6193 | 1.7719 | 3.3214 | 3.4050 | 3.5661 |
| (0.167, 0, 0) | 1.4216 | 1.6209 | 1.7666 | 3.3027 | 3.3682 | 3.5163 |
| (0.167, 0, −0.167) | 1.4214 | 1.6328 | 1.7651 | 3.3033 | 3.3679 | 3.4948 |
| (0, 0, 0.167) | 1.4124 | 1.6179 | 1.7694 | 3.3062 | 3.3831 | 3.4837 |
| (0.333, 0.333, 0.333) | 1.4031 | 1.5556 | 1.7686 | 3.3162 | 3.4413 | 3.7281 |
| (0.167, 0.333, 0.333) | 1.4308 | 1.5490 | 1.7645 | 3.3211 | 3.5148 | 3.7125 |
| (0, 0, 0) | 1.4244 | 1.6485 | 1.7358 | 3.3085 | 3.3855 | 3.4950 |

BoltzTraP2 returned 1.8652 eV for the valence band's top and 3.2078 eV for the conduction band's bottom. Their difference is a gap of 1.343 eV, against 1.340 eV in the run that relaxed the cell, which had rVV10 and other settings. A semilocal gap is too narrow, and a hybrid functional widens it by mixing in exact exchange. In separate runs in our DFT code, the dielectric-dependent hybrid of r²SCAN made this state's gap 1.870 eV wider than r²SCAN did, so for transport the two sides were moved that much further apart. That matters only for carriers that heat excites across it, and leaves the masses as they are.

A series can swing between its points, so 40 further k-points beside the edges were calculated and kept out of the fit:

| k | V1 calculated | V1 fitted | C1 calculated | C1 fitted |
| --- | --- | --- | --- | --- |
| (0.012, 0.495, 0.012) | 1.8519 | 1.8519 | 3.3224 | 3.3224 |
| (0.009, −0.474, −0.045) | 1.8510 | 1.8510 | 3.3222 | 3.3222 |
| (−0.032, −0.484, 0.031) | 1.8515 | 1.8515 | 3.3220 | 3.3220 |
| (−0.059, −0.432, −0.106) | 1.8418 | 1.8417 | 3.3255 | 3.3257 |
| (0.012, 0.495, −0.488) | 1.7137 | 1.7137 | 3.2192 | 3.2193 |
| (0.009, −0.474, 0.455) | 1.7152 | 1.7153 | 3.2214 | 3.2215 |
| (−0.032, −0.484, −0.469) | 1.7142 | 1.7144 | 3.2229 | 3.2230 |
| (−0.059, −0.432, 0.394) | 1.7330 | 1.7324 | 3.2342 | 3.2344 |
| (0.178, 0.495, −0.488) | 1.7343 | 1.7342 | 3.2186 | 3.2187 |
| (0.175, −0.474, 0.455) | 1.7283 | 1.7285 | 3.2169 | 3.2171 |
| (0.135, −0.484, −0.469) | 1.7352 | 1.7348 | 3.2195 | 3.2198 |
| (0.108, −0.432, 0.394) | 1.7232 | 1.7237 | 3.2253 | 3.2254 |
| (0.345, 0.329, 0.012) | 1.8624 | 1.8623 | 3.2867 | 3.2870 |
| (0.342, 0.359, −0.045) | 1.8637 | 1.8637 | 3.2925 | 3.2926 |
| (0.301, 0.349, 0.031) | 1.8588 | 1.8588 | 3.2996 | 3.2991 |
| (0.274, 0.401, −0.106) | 1.8561 | 1.8561 | 3.3073 | 3.3068 |
| (0.345, 0.495, 0.012) | 1.8541 | 1.8541 | 3.2945 | 3.2946 |
| (0.342, −0.474, −0.045) | 1.8563 | 1.8563 | 3.2927 | 3.2929 |
| (0.301, −0.484, 0.031) | 1.8445 | 1.8448 | 3.3018 | 3.3019 |
| (0.274, −0.432, −0.106) | 1.8495 | 1.8495 | 3.2990 | 3.2996 |
| (0.345, −0.338, 0.345) | 1.7949 | 1.7948 | 3.2176 | 3.2177 |
| (0.342, −0.307, 0.288) | 1.8031 | 1.8032 | 3.2245 | 3.2243 |
| (0.301, −0.317, 0.364) | 1.7889 | 1.7888 | 3.2095 | 3.2098 |
| (0.274, −0.265, 0.227) | 1.7951 | 1.7950 | 3.2365 | 3.2366 |
| (0.345, −0.171, 0.345) | 1.8143 | 1.8143 | 3.2156 | 3.2157 |
| (0.342, −0.141, 0.288) | 1.8181 | 1.8180 | 3.2141 | 3.2141 |
| (0.301, −0.15, 0.364) | 1.8112 | 1.8112 | 3.2242 | 3.2244 |
| (0.274, −0.099, 0.227) | 1.8119 | 1.8118 | 3.2281 | 3.2283 |
| (−0.488, −0.005, 0.179) | 1.8209 | 1.8208 | 3.2224 | 3.2223 |
| (−0.491, 0.026, 0.122) | 1.8241 | 1.8243 | 3.2249 | 3.2248 |
| (0.468, 0.016, 0.198) | 1.8225 | 1.8225 | 3.2227 | 3.2231 |
| (0.441, 0.068, 0.061) | 1.8320 | 1.8320 | 3.2321 | 3.2326 |
| (−0.488, 0.329, 0.012) | 1.8598 | 1.8597 | 3.2621 | 3.2619 |
| (−0.491, 0.359, −0.045) | 1.8595 | 1.8596 | 3.2694 | 3.2694 |
| (0.468, 0.349, 0.031) | 1.8620 | 1.8619 | 3.2662 | 3.2667 |
| (0.441, 0.401, −0.106) | 1.8586 | 1.8587 | 3.2833 | 3.2839 |
| (−0.488, 0.495, 0.012) | 1.8630 | 1.8630 | 3.2759 | 3.2759 |
| (−0.491, −0.474, −0.045) | 1.8609 | 1.8609 | 3.2770 | 3.2771 |
| (0.468, −0.484, 0.031) | 1.8607 | 1.8606 | 3.2777 | 3.2779 |
| (0.441, −0.432, −0.106) | 1.8541 | 1.8540 | 3.2816 | 3.2820 |

Over all the bands, weighted by how near each level is to its edge, the root mean square miss is 0.8 meV. The series overshoots the calculated edges by 7 meV at most.

### Valleys and band edges

A valley is a minimum of a band's distance from the gap. Minima with a barrier of under 15 meV between them count as one valley, which is placed at a point of symmetry if it holds one, and its depth is that of its lowest point. These lie within 0.3 eV of their edge. Copies are those that symmetry makes, less any that are joined in that way, and more copies or bands hold more carriers at the same energy.

| Carriers | k | Depth (eV) | Copies | Bands |
| --- | --- | --- | --- | --- |
| holes | (0.5, 0.5, 0) | 0.000 | 1 | 1 |
| holes | (0, 0, 0) | 0.217 | 1 | 1 |
| electrons | (0, 0.5, 0.5) | 0.000 | 1 | 1 |
| electrons | (−0.167, −0.05, 0.125) | 0.152 | 2 | 1 |
| electrons | (0.133, 0.05, 0.375) | 0.264 | 1 | 1 |

The highest valence band is 0.15 eV wide among the calculated points, and the lowest conduction band 0.13 eV.

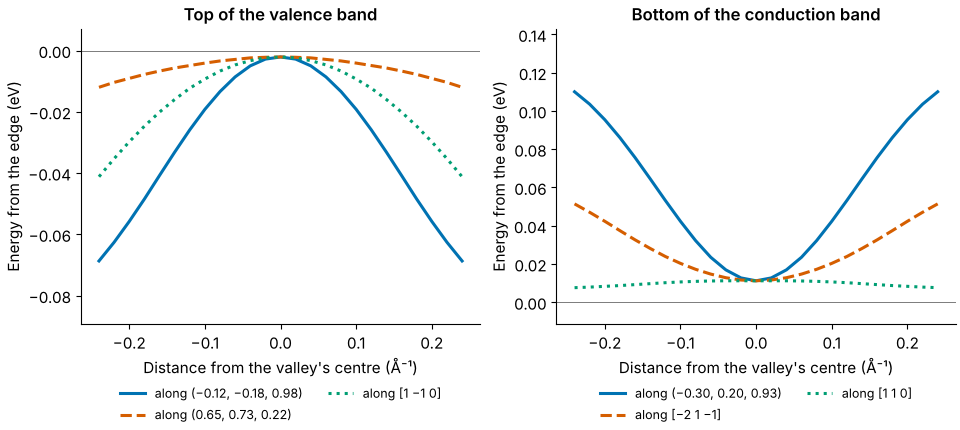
The interpolated bands of Pd2SCl6 (S2) near each edge, in r²SCAN, along the three principal axes of that side's conductivity. Thick lines are the band at the edge, and thin ones any of the next three that come into view. The two panels have their own scales.

The band at the holes' edge, in eV from that edge, through k = (0.5, 0.5, 0):

| Distance (Å⁻¹) | Along (−0.12, −0.18, 0.98) | Along (0.65, 0.73, 0.22) | Along [1 −1 0] |
| --- | --- | --- | --- |
| −0.24 | −0.0687 | −0.0120 | −0.0412 |
| −0.22 | −0.0626 | −0.0104 | −0.0353 |
| −0.20 | −0.0558 | −0.0091 | −0.0298 |
| −0.18 | −0.0485 | −0.0078 | −0.0247 |
| −0.16 | −0.0408 | −0.0067 | −0.0201 |
| −0.14 | −0.0332 | −0.0057 | −0.0160 |
| −0.12 | −0.0259 | −0.0049 | −0.0123 |
| −0.10 | −0.0192 | −0.0041 | −0.0093 |
| −0.08 | −0.0134 | −0.0034 | −0.0067 |
| −0.06 | −0.0086 | −0.0029 | −0.0047 |
| −0.04 | −0.0050 | −0.0024 | −0.0033 |
| −0.02 | −0.0028 | −0.0022 | −0.0024 |
| 0.00 | −0.0021 | −0.0021 | −0.0021 |
| 0.02 | −0.0028 | −0.0022 | −0.0024 |
| 0.04 | −0.0050 | −0.0024 | −0.0033 |
| 0.06 | −0.0086 | −0.0029 | −0.0047 |
| 0.08 | −0.0134 | −0.0034 | −0.0067 |
| 0.10 | −0.0192 | −0.0041 | −0.0093 |
| 0.12 | −0.0259 | −0.0049 | −0.0123 |
| 0.14 | −0.0332 | −0.0057 | −0.0160 |
| 0.16 | −0.0408 | −0.0067 | −0.0201 |
| 0.18 | −0.0485 | −0.0078 | −0.0247 |
| 0.20 | −0.0558 | −0.0091 | −0.0298 |
| 0.22 | −0.0626 | −0.0104 | −0.0353 |
| 0.24 | −0.0687 | −0.0120 | −0.0412 |

Its rise is its mean move away from the gap at ±0.04 Å⁻¹, and a parabola has m/mₑ = 3.81 eV Å² × k² over that rise. These masses are the fitted series' at this one point, and the next section's average over all the warm carriers. A rise that is smaller than the fit's miss of 0.8 meV gives only a rough one.

| Along | Rise (meV) | Mass (mₑ) |
| --- | --- | --- |
| (−0.12, −0.18, 0.98) | 2.90 | 2.1 |
| (0.65, 0.73, 0.22) | 0.30 | 20 |
| [1 −1 0] | 1.20 | 5.1 |

The band at the electrons' edge, in eV from that edge, through k = (0, 0.5, 0.5):

| Distance (Å⁻¹) | Along (−0.30, 0.20, 0.93) | Along [−2 1 −1] | Along [1 1 0] |
| --- | --- | --- | --- |
| −0.24 | 0.1100 | 0.0514 | 0.0076 |
| −0.22 | 0.1035 | 0.0470 | 0.0079 |
| −0.20 | 0.0954 | 0.0423 | 0.0083 |
| −0.18 | 0.0860 | 0.0374 | 0.0087 |
| −0.16 | 0.0756 | 0.0326 | 0.0092 |
| −0.14 | 0.0645 | 0.0281 | 0.0097 |
| −0.12 | 0.0532 | 0.0239 | 0.0102 |
| −0.10 | 0.0423 | 0.0203 | 0.0106 |
| −0.08 | 0.0322 | 0.0172 | 0.0109 |
| −0.06 | 0.0235 | 0.0147 | 0.0111 |
| −0.04 | 0.0169 | 0.0128 | 0.0112 |
| −0.02 | 0.0127 | 0.0116 | 0.0112 |
| 0.00 | 0.0112 | 0.0112 | 0.0112 |
| 0.02 | 0.0127 | 0.0116 | 0.0112 |
| 0.04 | 0.0169 | 0.0128 | 0.0112 |
| 0.06 | 0.0235 | 0.0147 | 0.0111 |
| 0.08 | 0.0322 | 0.0172 | 0.0109 |
| 0.10 | 0.0423 | 0.0203 | 0.0106 |
| 0.12 | 0.0532 | 0.0239 | 0.0102 |
| 0.14 | 0.0645 | 0.0281 | 0.0097 |
| 0.16 | 0.0756 | 0.0326 | 0.0092 |
| 0.18 | 0.0860 | 0.0374 | 0.0087 |
| 0.20 | 0.0954 | 0.0423 | 0.0083 |
| 0.22 | 0.1035 | 0.0470 | 0.0079 |
| 0.24 | 0.1100 | 0.0514 | 0.0076 |

Its rises and masses are found in the same way.

| Along | Rise (meV) | Mass (mₑ) |
| --- | --- | --- |
| (−0.30, 0.20, 0.93) | 5.70 | 1.1 |
| [−2 1 −1] | 1.60 | 3.8 |
| [1 1 0] | 0.00 | flat |

### Effective masses

The mass that counts for conduction averages over every valley and band that the carriers occupy. With one time τ between collisions, σ = ne²τ/m, so the calculated σ/τ and n give the tensor 1/m without any knowledge of τ.

For holes at 300 K, BoltzTraP2 returned these densities and conductivities, with σ/τ in 10¹⁶ S/(m s):

| Fermi level into the band (eV) | Holes per cm³ | xx | xy | xz | yy | yz | zz |
| --- | --- | --- | --- | --- | --- | --- | --- |
| −0.280 | 1.43×10¹⁶ | 0.0028 | 0.0007 | −0.0005 | 0.0030 | −0.0008 | 0.0077 |
| −0.260 | 3.11×10¹⁶ | 0.0060 | 0.0015 | −0.0011 | 0.0065 | −0.0018 | 0.0166 |
| −0.240 | 6.73×10¹⁶ | 0.0130 | 0.0034 | −0.0024 | 0.0141 | −0.0039 | 0.0361 |
| −0.220 | 1.46×10¹⁷ | 0.0282 | 0.0073 | −0.0053 | 0.0307 | −0.0084 | 0.0782 |
| −0.200 | 3.16×10¹⁷ | 0.0610 | 0.0157 | −0.0114 | 0.0665 | −0.0181 | 0.1695 |
| −0.180 | 6.85×10¹⁷ | 0.1323 | 0.0341 | −0.0248 | 0.1440 | −0.0393 | 0.3673 |
| −0.160 | 1.48×10¹⁸ | 0.2865 | 0.0739 | −0.0537 | 0.3119 | −0.0851 | 0.7957 |
| −0.140 | 3.22×10¹⁸ | 0.6203 | 0.1601 | −0.1160 | 0.6752 | −0.1840 | 1.7225 |
| −0.120 | 6.96×10¹⁸ | 1.3411 | 0.3462 | −0.2499 | 1.4591 | −0.3966 | 3.7234 |
| −0.100 | 1.50×10¹⁹ | 2.8903 | 0.7470 | −0.5341 | 3.1419 | −0.8497 | 8.0223 |
| −0.080 | 3.23×10¹⁹ | 6.1886 | 1.6027 | −1.1234 | 6.7145 | −1.7962 | 17.1659 |
| −0.060 | 6.87×10¹⁹ | 13.0710 | 3.3998 | −2.2832 | 14.1243 | −3.6913 | 36.2061 |

Between those rows, the 1.0×10¹⁷ holes per cm³ of a net doping of 10¹⁷ have this σ/τ, in the same unit:

```
    0.019302     0.004979    -0.003621
    0.004979     0.021016    -0.005737
   -0.003621    -0.005737     0.053602
```

Dividing by ne²/mₑ = 0.2818, also in that unit, gives 1/m in 1/mₑ:

```
    0.06850     0.01767    -0.01285
    0.01767     0.07458    -0.02036
   -0.01285    -0.02036     0.19022
```

Its principal masses are 5.1 along (−0.12, −0.18, 0.98), 12 along (0.65, 0.73, 0.22) and 19 along [1 −1 0]. The conductivity mass of grains side by side is their harmonic mean, 9.00 mₑ. The Fermi level lies 0.230 eV from the edge, inside the gap, where one parabolic band of free electrons would hold 3.46×10¹⁵ per cm³. The density-of-states mass is therefore (1.00×10¹⁷/3.46×10¹⁵)^(2/3) = 9.41 mₑ.

With four different tenths of the k-points left out of the fit, though never the two at the edges, the conductivity mass is 9.027, 9.025, 9.028 and 9.035. Its largest change, 0.033 mₑ, is taken as the error from the sampling.

For electrons at 300 K, BoltzTraP2 returned these densities and conductivities, with σ/τ in 10¹⁶ S/(m s):

| Fermi level into the band (eV) | Electrons per cm³ | xx | xy | xz | yy | yz | zz |
| --- | --- | --- | --- | --- | --- | --- | --- |
| −0.280 | 1.12×10¹⁶ | 0.0040 | −0.0023 | −0.0016 | 0.0028 | 0.0009 | 0.0097 |
| −0.260 | 2.43×10¹⁶ | 0.0087 | −0.0049 | −0.0035 | 0.0060 | 0.0020 | 0.0211 |
| −0.240 | 5.27×10¹⁶ | 0.0189 | −0.0106 | −0.0075 | 0.0129 | 0.0044 | 0.0457 |
| −0.220 | 1.14×10¹⁷ | 0.0410 | −0.0229 | −0.0163 | 0.0281 | 0.0096 | 0.0990 |
| −0.200 | 2.47×10¹⁷ | 0.0888 | −0.0497 | −0.0354 | 0.0608 | 0.0208 | 0.2146 |
| −0.180 | 5.36×10¹⁷ | 0.1925 | −0.1077 | −0.0766 | 0.1318 | 0.0451 | 0.4651 |
| −0.160 | 1.16×10¹⁸ | 0.4171 | −0.2333 | −0.1660 | 0.2856 | 0.0978 | 1.0076 |
| −0.140 | 2.52×10¹⁸ | 0.9031 | −0.5050 | −0.3594 | 0.6183 | 0.2117 | 2.1812 |
| −0.120 | 5.45×10¹⁸ | 1.9527 | −1.0917 | −0.7771 | 1.3367 | 0.4578 | 4.7148 |
| −0.100 | 1.18×10¹⁹ | 4.2102 | −2.3524 | −1.6757 | 2.8810 | 0.9873 | 10.1580 |
| −0.080 | 2.53×10¹⁹ | 9.0227 | −5.0343 | −3.5913 | 6.1697 | 2.1162 | 21.7338 |
| −0.060 | 5.39×10¹⁹ | 19.0916 | −10.6215 | −7.6003 | 13.0348 | 4.4798 | 45.8311 |

Between those rows, the 1.0×10¹⁷ electrons per cm³ of a net doping of 10¹⁷ have this σ/τ, in the same unit:

```
    0.035899    -0.020082    -0.014287
   -0.020082     0.024581     0.008416
   -0.014287     0.008416     0.086734
```

Dividing by ne²/mₑ = 0.2818, also in that unit, gives 1/m in 1/mₑ:

```
    0.12739    -0.07126    -0.05070
   -0.07126     0.08723     0.02987
   -0.05070     0.02987     0.30779
```

Its principal masses are 3.0 along (−0.30, 0.20, 0.93), 6.3 along [2 −1 1] and over 30 along [1 1 0]. The conductivity mass of grains side by side is their harmonic mean, 5.74 mₑ. The Fermi level lies 0.223 eV from the edge, inside the gap, where one parabolic band of free electrons would hold 4.43×10¹⁵ per cm³. The density-of-states mass is therefore (1.00×10¹⁷/4.43×10¹⁵)^(2/3) = 7.99 mₑ.

With four different tenths of the k-points left out of the fit, though never the two at the edges, the conductivity mass is 5.750, 5.781, 5.765 and 5.765. Its largest change, 0.039 mₑ, is taken as the error from the sampling. BoltzTraP2's four fits and sums, for both carriers, took 19 s on 4 CPUs (AMD EPYC).

Hotter carriers reach further from the edge, where a band is no longer a parabola and other valleys begin:

| Carriers | T (K) | Lightest | Middle | Heaviest | Conductivity mass | Density-of-states mass |
| --- | --- | --- | --- | --- | --- | --- |
| holes | 300 | 5.11 | 11.9 | 18.7 | 9.00 | 9.41 |
| holes | 600 | 9.07 | 18.6 | over 30 | 15.5 | 7.93 |
| holes | 900 | 12.9 | 24.8 | over 30 | 21.6 | 6.70 |
| electrons | 300 | 3.02 | 6.31 | over 30 | 5.74 | 7.99 |
| electrons | 600 | 5.82 | 11.2 | over 30 | 10.5 | 7.30 |
| electrons | 900 | 8.60 | 14.6 | over 30 | 14.1 | 6.54 |

### Polarons

A carrier in a polar crystal polarises the ions round it, and drags that cloud along. The coupling comes from the gap between the electronic permittivity ε∞ and the static one ε₀, which were calculated with the infrared response:

```
    5.131    -0.104    -0.207
   -0.104     4.314     0.197
   -0.207     0.197     4.361
```

```
    6.213    -0.092    -0.838
   -0.092     4.880    -0.099
   -0.838    -0.099     6.443
```

For long waves along x, y and z the longitudinal modes are the zeros of ε(ω), and each contributes a part of 1/ε∞ − 1/ε₀, here divided by three for the mean over the directions. The strongest are:

| Wave along | Energy (meV) | Frequency (THz) | Part of 1/ε∞ − 1/ε₀ |
| --- | --- | --- | --- |
| z | 4.8 | 1.17 | 0.0073 |
| z | 17.5 | 4.22 | 0.0042 |
| x | 59.8 | 14.46 | 0.0030 |
| z | 18.3 | 4.42 | 0.0029 |
| x | 4.6 | 1.12 | 0.0028 |
| z | 14.9 | 3.60 | 0.0018 |
| y | 41.2 | 9.96 | 0.0015 |
| z | 16.9 | 4.08 | 0.0014 |
| x | 42.1 | 10.18 | 0.0013 |
| y | 35.9 | 8.69 | 0.0012 |
| z | 40.3 | 9.75 | 0.0012 |
| y | 58.8 | 14.23 | 0.0010 |
| x | 13.9 | 3.35 | 0.0010 |
| z | 6.3 | 1.53 | 0.0009 |
| z | 28.6 | 6.92 | 0.0009 |
| y | 14.7 | 3.55 | 0.0009 |
| y | 20.4 | 4.92 | 0.0007 |
| z | 40.9 | 9.90 | 0.0007 |
| z | 20.6 | 4.98 | 0.0007 |
| x | 11.2 | 2.71 | 0.0007 |
| y | 55.0 | 13.30 | 0.0007 |
| z | 55.0 | 13.29 | 0.0006 |
| x | 37.9 | 9.17 | 0.0005 |
| x | 17.2 | 4.15 | 0.0005 |
| z | 10.8 | 2.62 | 0.0005 |
| y | 6.3 | 1.52 | 0.0005 |
| z | 58.6 | 14.18 | 0.0004 |
| z | 20.3 | 4.91 | 0.0004 |
| y | 37.8 | 9.15 | 0.0004 |
| y | 4.5 | 1.09 | 0.0004 |

All of them add up to 0.0450. They are replaced by the one phonon that a slow carrier would absorb as often, which is 14.3 meV at 300 K.

For holes, with their conductivity mass at 300 K, Fröhlich's coupling is α = (1/ε∞ − 1/ε₀) √(m Ry/ħω) = 0.0450 × √(9.00 × 13.606/0.0143) = 4.16. Feynman's model ties the carrier by a spring to a second particle that stands for the cloud, and chooses its two frequencies v and w, in units of ω, to make the energy least. At 0 K they are 3.71 and 2.33, which binds the polaron by 63.5 meV. At 300 K the free energy is least for 14.72 and 10.18. The length √(ħ/mω) is 7.7 Å, so the radius is 7.7 × √(3v/(2(v² − w²))) = 3.4 Å. That is under 5 Å, no more than a few bonds, so the continuum fails: its binding isn't to be believed, and its mass and mobility aren't given. Such a carrier is likely to trap itself on one site and move by hopping.

For electrons, with their conductivity mass at 300 K, Fröhlich's coupling is α = (1/ε∞ − 1/ε₀) √(m Ry/ħω) = 0.0450 × √(5.74 × 13.606/0.0143) = 3.33. Feynman's model ties the carrier by a spring to a second particle that stands for the cloud, and chooses its two frequencies v and w, in units of ω, to make the energy least. At 0 K they are 3.49 and 2.50, which binds the polaron by 49.9 meV. At 300 K the free energy is least for 14.03 and 10.56. The length √(ħ/mω) is 9.6 Å, so the radius is 9.6 × √(3v/(2(v² − w²))) = 4.8 Å. That is under 5 Å, no more than a few bonds, so the continuum fails: its binding isn't to be believed, and its mass and mobility aren't given. Such a carrier is likely to trap itself on one site and move by hopping.

| Carriers | T (K) | Phonon (meV) | α | v | w | Radius (Å) |
| --- | --- | --- | --- | --- | --- | --- |
| holes | 300 | 14.3 | 4.16 | 14.72 | 10.18 | 3.4 |
| holes | 600 | 14.3 | 4.16 | 27.19 | 21.15 | 2.9 |
| holes | 900 | 14.2 | 4.17 | 39.79 | 32.54 | 2.6 |
| electrons | 300 | 14.3 | 3.33 | 14.03 | 10.56 | 4.8 |
| electrons | 600 | 14.3 | 3.32 | 26.34 | 21.66 | 4.0 |
| electrons | 900 | 14.2 | 3.33 | 38.81 | 33.14 | 3.7 |

The model takes one round, parabolic band, with its mass at 300 K in every row, and one phonon, and leaves out the short-range pull of the lattice, which can trap a carrier even where the radius is large.

### The undoped crystal, and its dopants

A band holds carriers as N = 2(m kT/2πħ²)^(3/2) levels at its edge would, with m the density-of-states mass above. Heat then excites nᵢ = √(N_c N_v) exp(−E_g/2kT) of each kind. The gap is 1.343 + 1.870 = 3.213 eV, with the correction from the dielectric-dependent hybrid of r²SCAN, and is kept at its value for atoms at rest. Hybrids differ in how much exact exchange they mix in, and so in the gap. In the calculation of this polymorph's optics, HSE06 widens it by 2.570 − 1.340 = 1.230 eV. That would multiply nᵢ at 300 K by exp((1.870 − 1.230) eV/2kT), which is about 2.4×10⁵, and shows how uncertain nᵢ is.

| T (K) | N_c (per cm³) | N_v (per cm³) | E_g/2kT | nᵢ (per cm³) | Fermi level above the valence top (eV) |
| --- | --- | --- | --- | --- | --- |
| 300 | 5.67×10²⁰ | 7.24×10²⁰ | 62.13 | 6.64×10⁻⁷ | 1.609 |
| 600 | 1.40×10²¹ | 1.58×10²¹ | 31.07 | 4.79×10⁷ | 1.610 |
| 900 | 2.18×10²¹ | 2.26×10²¹ | 20.71 | 2.25×10¹² | 1.608 |

A singly charged acceptor that kept the band's shape would hold one of its holes as a hydrogen atom does. With the mean static permittivity of 5.845, it is bound by 13.606 eV × 9.00/5.845² = 3580 meV, at a radius of 0.529 Å × 5.845/9.00 = 0.34 Å. That is under 5 Å, too small for this picture, so the real level depends on the dopant and is likely to be deep.

A singly charged donor that kept the band's shape would hold one of its electrons as a hydrogen atom does. With the mean static permittivity of 5.845, it is bound by 13.606 eV × 5.74/5.845² = 2290 meV, at a radius of 0.529 Å × 5.845/5.74 = 0.54 Å. That is under 5 Å, too small for this picture, so the real level depends on the dopant and is likely to be deep.

### Limits

A mass's error bar is its largest change when a tenth of the k-points is left out of the fit. That covers the sampling alone, and not the functional or the model. Spin–orbit coupling is left out of S2, though heavy elements make up much of a band edge in the run that relaxed the cell, so that side's mass is uncertain. No Boltzmann mobility is given for holes. The holes' conductivity mass is over 3 electron masses, so they would go only about an atomic spacing between collisions, and band transport doesn't describe them. No Boltzmann mobility is given for electrons. The electrons' conductivity mass is over 3 electron masses, so they would go only about an atomic spacing between collisions, and band transport doesn't describe them. Whether the crystal can be doped is a question for its defects.
